# Infrared spectrum and reflectivity: CeCr2AgO8, polymorph S1

The nominal charges in CeCr2AgO8 are Ce +3, Cr +6, Ag +1 and O -2.

## The lines

A vibration absorbs infrared light if it moves charge. Its dipole p is the sum over the atoms of the Born charge times the mass-weighted eigenvector over the root of the mass. The modes are from r²SCAN+rVV10 with a Hubbard U of 4.61 eV on Ce and the Born charges from HSE06, both in our DFT code. A line's strength, averaged over directions, is 974.88 |p|² in km/mol of cells, with p in e/√amu. For the strongest, at 846 cm⁻¹ (Au), that is 974.88 × 4.38248 = 4272.4 km/mol, or 2136.2 for each of the cell's 2 formula units.

The log of the vibrations tells of the spins and the U.

| cm⁻¹ | µm | Symmetry | Strength (km/mol per formula unit) | Share of all (%) | Share along x, y, z (%) | Kinetic energy and motion |
| --- | --- | --- | --- | --- | --- | --- |
| 54.0 | 185.2 | Au | 8.35 | 0.1 | 14 7 79 | Ag 73% |
| 76.5 | 130.7 | Au | 12.8 | 0.1 | 50 27 24 | Ag 60%, Ce 16% |
| 105.9 | 94.4 | Au | 23.1 | 0.3 | 71 8 20 | O 32%, Cr 25%, Ag 22% |
| 113.4 | 88.2 | Au | 20.4 | 0.2 | 5 94 1 | O 41%, Ag 41% |
| 126.7 | 78.9 | Au | 17.4 | 0.2 | 32 64 4 | O 52%, Cr 34%; shifts CrO₄ groups |
| 134.0 | 74.6 | Au | 48.1 | 0.6 | 42 54 5 | O 58%, Cr 22%, Ce 18% |
| 135.9 | 73.6 | Au | 171 | 2.0 | 0 67 33 | O 60%, Ce 28% |
| 152.2 | 65.7 | Au | 73.7 | 0.8 | 31 0 69 | O 60%, Cr 21% |
| 160.5 | 62.3 | Au | 251 | 2.9 | 74 8 18 | O 45%, Ce 41% |
| 170.0 | 58.8 | Au | 80.8 | 0.9 | 41 39 19 | O 85%; turns CrO₄ groups |
| 182.1 | 54.9 | Au | 228 | 2.6 | 27 28 46 | O 78%, Ce 15%; turns CrO₄ groups |
| 191.7 | 52.2 | Au | 141 | 1.6 | 44 7 49 | O 75%; turns CrO₄ groups |
| 212.1 | 47.1 | Au | 31.7 | 0.4 | 73 23 4 | O 73%, Cr 23% |
| 224.0 | 44.6 | Au | 117 | 1.3 | 49 28 22 | O 84%; turns CrO₄ groups |
| 237.1 | 42.2 | Au | 52.0 | 0.6 | 78 21 1 | O 83%; turns CrO₄ groups |
| 331.3 | 30.2 | Au | 11.5 | 0.1 | 22 13 65 | O 86%; bends CrO₄ groups |
| 342.0 | 29.2 | Au | 6.85 | 0.1 | 24 59 17 | O 84%; bends CrO₄ groups |
| 353.8 | 28.3 | Au | 29.2 | 0.3 | 17 35 48 | O 87%; bends CrO₄ groups |
| 364.3 | 27.4 | Au | 32.9 | 0.4 | 54 41 5 | O 92%; bends CrO₄ groups |
| 367.0 | 27.2 | Au | 7.05 | 0.1 | 66 4 30 | O 88%; bends CrO₄ groups |
| 377.1 | 26.5 | Au | 6.75 | 0.1 | 92 1 7 | O 91%; bends CrO₄ groups |
| 389.3 | 25.7 | Au | 2.81 | 0.0 | 3 0 97 | O 86%; bends CrO₄ groups |
| 405.6 | 24.7 | Au | 24.3 | 0.3 | 2 72 26 | O 90%; bends CrO₄ groups |
| 441.8 | 22.6 | Au | 109 | 1.3 | 13 3 83 | O 80%, Cr 19%; bends CrO₄ groups |
| 455.8 | 21.9 | Au | 47.1 | 0.5 | 88 2 10 | O 88%; bends CrO₄ groups |
| 846.0 | 11.8 | Au | 2136 | 24.5 | 85 13 2 | O 66%, Cr 34%; stretches Cr–O out of phase |
| 852.3 | 11.7 | Au | 728 | 8.4 | 8 76 15 | O 69%, Cr 31%; stretches Cr–O out of phase |
| 860.0 | 11.6 | Au | 509 | 5.8 | 18 70 13 | O 85%, Cr 15%; stretches Cr–O |
| 893.2 | 11.2 | Au | 685 | 7.9 | 0 35 64 | O 86%; stretches Cr–O |
| 896.8 | 11.2 | Au | 548 | 6.3 | 0 86 14 | O 78%, Cr 22%; stretches Cr–O |
| 918.1 | 10.9 | Au | 1674 | 19.2 | 13 14 74 | O 78%, Cr 22%; stretches Cr–O |
| 925.7 | 10.8 | Au | 835 | 9.6 | 82 7 11 | O 68%, Cr 32%; stretches Cr–O out of phase |
| 973.6 | 10.3 | Au | 44.9 | 0.5 | 40 57 3 | O 69%, Cr 31%; stretches Cr–O out of phase |

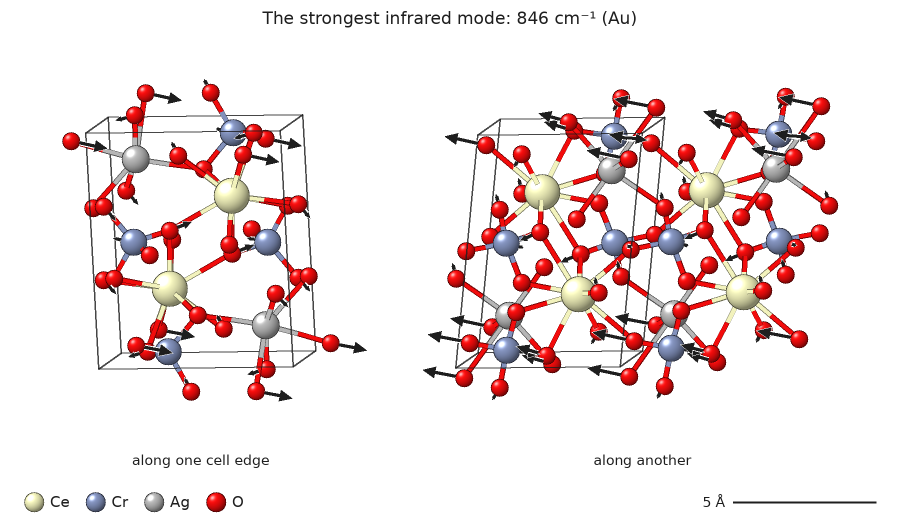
The strongest infrared mode of polymorph S1 of CeCr2AgO8, at 846 cm⁻¹ (Au). Its kinetic energy and motion: O 66%, Cr 34%; stretches Cr–O out of phase. The arrows give the atoms' displacements, much enlarged and seen along two edges of the cell. Those under 15% of the largest are left out.

## The spectrum

A line's oscillator tensor is S(αβ) = 4π(e²/4πε₀) p(α) p(β)/V, with e²/4πε₀ = 14.400 eV Å and V = 320.82 Å³, times 521.47² to put it in cm⁻². With ε∞, from the permittivity's run, in the last row:

| cm⁻¹ | S xx | yy | zz | yz | xz | xy |
| --- | --- | --- | --- | --- | --- | --- |
| 54.0 | 372 | 179 | 2076 | -609 | -879 | 258 |
| 76.5 | 2003 | 1071 | 963 | 1016 | -1389 | -1465 |
| 105.9 | 5183 | 607 | 1476 | 947 | 2766 | 1774 |
| 113.4 | 333 | 6030 | 68 | -641 | -151 | 1416 |
| 126.7 | 1756 | 3519 | 204 | 847 | 598 | 2486 |
| 134.0 | 6327 | 8122 | 701 | 2386 | 2106 | 7169 |
| 135.9 | 231 | 35934 | 17784 | -25280 | 2028 | -2883 |
| 152.2 | 7186 | 12 | 15990 | 437 | 10719 | 293 |
| 160.5 | 58120 | 6414 | 14355 | 9595 | -28885 | -19307 |
| 170.0 | 10524 | 9986 | 4928 | -7015 | 7202 | -10251 |
| 182.1 | 19092 | 20011 | 32769 | -25607 | 25012 | -19546 |
| 191.7 | 19432 | 2941 | 21901 | -8025 | -20630 | 7560 |
| 212.1 | 7242 | 2306 | 433 | -999 | -1770 | 4086 |
| 224.0 | 18092 | 10457 | 8188 | -9253 | -12171 | 13754 |
| 237.1 | 12769 | 3369 | 221 | 862 | 1678 | 6559 |
| 331.3 | 802 | 470 | 2338 | 1048 | 1370 | 614 |
| 342.0 | 511 | 1275 | 368 | 685 | 434 | 807 |
| 353.8 | 1528 | 3246 | 4404 | -3781 | -2594 | 2227 |
| 364.3 | 5542 | 4284 | 531 | -1508 | -1716 | 4873 |
| 367.0 | 1467 | 83 | 668 | 236 | -990 | -349 |
| 377.1 | 1950 | 18 | 156 | 53 | 552 | 188 |
| 389.3 | 23 | 2 | 861 | 46 | 139 | 7 |
| 405.6 | 128 | 5536 | 1990 | 3319 | -506 | -843 |
| 441.8 | 4641 | 1127 | 28626 | 5679 | -11526 | -2287 |
| 455.8 | 13076 | 294 | 1442 | 652 | 4342 | 1962 |
| 846.0 | 568422 | 87627 | 16130 | -37595 | 95752 | -223179 |
| 852.3 | 18890 | 175030 | 35060 | 78336 | -25735 | -57501 |
| 860.0 | 28250 | 111959 | 20031 | -47357 | -23788 | 56239 |
| 893.2 | 311 | 76217 | 139034 | -102941 | -6575 | 4868 |
| 896.8 | 122 | 148817 | 23542 | 59190 | -1694 | -4259 |
| 918.1 | 66193 | 71658 | 388928 | -166942 | -160450 | 68871 |
| 925.7 | 215971 | 18038 | 28737 | 22767 | 78781 | 62415 |
| 973.6 | 5607 | 8059 | 457 | -1919 | 1601 | -6722 |
| ε∞ | 4.602 | 4.292 | 4.299 | -0.161 | 0.158 | -0.142 |

Each line is a damped oscillator, which adds S/(ω₀² − ω² − iγω) to ε∞. A harmonic calculation gives no γ, so for drawing and tabulating the curves it is set to 3 cm⁻¹ plus 2% of ω₀, which is a setting and not a result. The peaks' heights rest on that, and their areas don't. With the complex index N = √ε, the reflectivity at normal incidence is |(N − 1)/(N + 1)|² and the absorption coefficient is 4πω Im N, with ω in cm⁻¹. Where a line is strong enough for its longitudinal frequency to lie well above it compared with the damping, the real part of the permittivity along its polarisation is negative over much of the range between the two, so light of that polarisation is strongly reflected there (a reststrahlen band), with a peak reflectivity that depends on the assumed damping. The permittivity has off-diagonal entries, which mix the polarisations, so these curves from its diagonal are approximate.

| cm⁻¹ | ε xx (real, imaginary) | ε yy (real, imaginary) | ε zz (real, imaginary) | Reflectivity along x, y, z (%) | Mean absorption (cm⁻¹) |
| --- | --- | --- | --- | --- | --- |
| 15 | 12.27, 0.03 | 10.37, 0.03 | 10.65, 0.04 | 30.9 27.7 28.2 | 0.862 |
| 30 | 12.53, 0.07 | 10.58, 0.06 | 11.05, 0.10 | 31.3 28.1 28.9 | 4.29 |
| 45 | 13.16, 0.19 | 11.06, 0.13 | 12.55, 0.53 | 32.3 28.9 31.3 | 22.9 |
| 60 | 13.13, 0.41 | 11.35, 0.27 | 8.16, 1.11 | 32.2 29.4 23.4 | 72.6 |
| 75 | 16.15, 4.29 | 13.38, 2.40 | 11.56, 2.19 | 37.2 33.0 30.3 | 370 |
| 90 | 14.24, 0.64 | 13.13, 0.54 | 11.22, 0.39 | 33.8 32.2 29.2 | 81.8 |
| 105 | 17.86, 8.97 | 17.57, 2.57 | 13.49, 2.86 | 41.4 38.1 33.4 | 759 |
| 120 | 16.24, 1.65 | 17.20, 4.17 | 15.52, 1.28 | 36.4 38.2 35.5 | 435 |
| 135 | 15.29, 9.26 | 16.37, 52.69 | 20.31, 22.80 | 39.7 64.9 51.5 | 4412 |
| 150 | 30.06, 10.70 | -0.18, 3.24 | 18.84, 14.02 | 49.4 26.3 45.4 | 2383 |
| 165 | -12.38, 23.10 | 5.21, 6.04 | 2.87, 8.41 | 67.6 27.2 34.2 | 5047 |
| 180 | 6.65, 15.18 | 7.27, 13.43 | 16.41, 21.95 | 44.1 41.6 50.4 | 4956 |
| 195 | -8.68, 9.73 | -2.47, 2.71 | -12.17, 10.70 | 65.3 50.2 71.7 | 7200 |
| 210 | 3.04, 5.45 | 2.71, 2.07 | -1.65, 1.65 | 25.4 11.5 48.0 | 2874 |
| 225 | -1.58, 11.51 | 0.37, 6.34 | -1.21, 5.03 | 47.6 33.4 37.4 | 5735 |
| 240 | -4.46, 5.29 | 0.21, 1.66 | 0.37, 0.59 | 56.3 15.9 7.4 | 3661 |
| 255 | -0.26, 0.68 | 2.00, 0.29 | 1.83, 0.25 | 28.1 3.2 2.4 | 955 |
| 270 | 1.56, 0.32 | 2.86, 0.16 | 2.67, 0.16 | 1.6 6.7 5.8 | 254 |
| 285 | 2.60, 0.21 | 3.41, 0.12 | 3.26, 0.13 | 5.6 8.9 8.3 | 158 |
| 300 | 3.33, 0.17 | 3.83, 0.10 | 3.74, 0.12 | 8.6 10.5 10.1 | 129 |
| 315 | 3.94, 0.17 | 4.21, 0.12 | 4.21, 0.16 | 10.9 11.9 11.9 | 145 |
| 330 | 4.47, 0.41 | 4.62, 0.31 | 4.60, 0.83 | 12.9 13.4 13.7 | 502 |
| 345 | 4.84, 0.46 | 4.77, 0.65 | 4.67, 0.56 | 14.2 14.1 13.7 | 552 |
| 360 | 5.31, 1.32 | 4.49, 1.13 | 4.00, 0.74 | 16.4 13.7 11.6 | 1106 |
| 375 | 4.07, 0.92 | 3.96, 0.36 | 4.37, 0.31 | 12.1 11.1 12.5 | 613 |
| 390 | 4.41, 0.25 | 4.58, 0.24 | 4.77, 0.40 | 12.6 13.2 13.9 | 340 |
| 405 | 4.91, 0.19 | 4.56, 1.28 | 5.09, 0.65 | 14.3 14.2 15.1 | 821 |
| 420 | 5.34, 0.20 | 4.20, 0.22 | 5.61, 0.49 | 15.7 11.9 16.6 | 355 |
| 435 | 6.00, 0.63 | 4.57, 0.18 | 7.16, 2.44 | 17.8 13.2 22.4 | 1131 |
| 450 | 5.85, 1.61 | 4.55, 0.16 | 2.05, 2.05 | 18.3 13.1 10.7 | 1919 |
| 465 | 3.94, 0.82 | 4.69, 0.08 | 3.19, 0.45 | 11.5 13.6 8.2 | 678 |
| 480 | 4.68, 0.21 | 4.83, 0.05 | 3.83, 0.18 | 13.6 14.0 10.5 | 214 |
| 495 | 5.04, 0.12 | 4.94, 0.05 | 4.16, 0.11 | 14.7 14.4 11.7 | 130 |
| 510 | 5.28, 0.09 | 5.04, 0.04 | 4.38, 0.08 | 15.5 14.7 12.5 | 102 |
| 525 | 5.47, 0.08 | 5.14, 0.04 | 4.55, 0.06 | 16.1 15.0 13.1 | 91.0 |
| 540 | 5.63, 0.07 | 5.23, 0.05 | 4.69, 0.06 | 16.6 15.3 13.6 | 87.2 |
| 555 | 5.78, 0.07 | 5.32, 0.05 | 4.81, 0.05 | 17.0 15.6 14.0 | 87.5 |
| 570 | 5.93, 0.08 | 5.41, 0.05 | 4.92, 0.05 | 17.4 15.9 14.3 | 90.8 |
| 585 | 6.07, 0.08 | 5.51, 0.05 | 5.02, 0.05 | 17.9 16.2 14.7 | 96.4 |
| 600 | 6.22, 0.09 | 5.61, 0.06 | 5.12, 0.05 | 18.3 16.5 15.0 | 104 |
| 615 | 6.38, 0.09 | 5.71, 0.07 | 5.23, 0.06 | 18.7 16.8 15.3 | 115 |
| 630 | 6.55, 0.10 | 5.83, 0.07 | 5.33, 0.06 | 19.2 17.2 15.6 | 128 |
| 645 | 6.73, 0.12 | 5.95, 0.08 | 5.44, 0.06 | 19.7 17.5 16.0 | 144 |
| 660 | 6.94, 0.13 | 6.09, 0.09 | 5.55, 0.07 | 20.2 17.9 16.3 | 164 |
| 675 | 7.16, 0.15 | 6.25, 0.11 | 5.67, 0.08 | 20.8 18.4 16.7 | 190 |
| 690 | 7.43, 0.18 | 6.43, 0.13 | 5.81, 0.09 | 21.5 18.9 17.1 | 222 |
| 705 | 7.73, 0.22 | 6.64, 0.15 | 5.96, 0.10 | 22.2 19.4 17.5 | 264 |
| 720 | 8.10, 0.27 | 6.89, 0.18 | 6.13, 0.12 | 23.1 20.1 18.0 | 320 |
| 735 | 8.56, 0.34 | 7.19, 0.23 | 6.32, 0.14 | 24.1 20.9 18.6 | 395 |
| 750 | 9.14, 0.44 | 7.57, 0.29 | 6.56, 0.17 | 25.3 21.8 19.2 | 500 |
| 765 | 9.90, 0.60 | 8.06, 0.38 | 6.84, 0.22 | 26.8 23.0 20.0 | 656 |
| 780 | 10.96, 0.88 | 8.72, 0.54 | 7.20, 0.28 | 28.8 24.5 20.9 | 901 |
| 795 | 12.55, 1.41 | 9.66, 0.81 | 7.66, 0.38 | 31.5 26.4 22.1 | 1326 |
| 810 | 15.17, 2.65 | 11.12, 1.39 | 8.31, 0.56 | 35.4 29.3 23.6 | 2188 |
| 825 | 20.00, 6.63 | 13.66, 2.99 | 9.28, 0.98 | 41.8 33.7 25.7 | 4475 |
| 840 | 22.50, 25.79 | 17.07, 9.73 | 10.62, 2.47 | 53.6 41.3 28.9 | 13841 |
| 855 | -9.61, 21.22 | 5.38, 18.48 | 9.39, 4.55 | 64.6 48.5 29.0 | 26547 |
| 870 | -5.83, 6.59 | 0.09, 8.43 | 10.16, 3.63 | 60.2 39.1 29.1 | 19345 |
| 885 | -0.62, 3.43 | 5.25, 8.56 | 13.46, 7.58 | 30.4 33.3 36.8 | 14745 |
| 900 | 3.39, 3.78 | -2.30, 12.16 | 8.84, 11.88 | 19.2 49.7 39.4 | 20185 |
| 915 | 5.76, 9.39 | -2.65, 7.14 | 6.15, 20.86 | 34.9 46.4 50.6 | 25597 |
| 930 | -5.07, 11.35 | -3.84, 3.81 | -8.91, 10.79 | 55.6 56.7 64.9 | 33086 |
| 945 | -4.69, 3.43 | -1.95, 1.53 | -5.26, 3.43 | 64.0 54.3 67.2 | 24470 |
| 960 | -2.31, 1.56 | -0.53, 0.95 | -2.57, 1.59 | 59.0 32.7 61.7 | 16759 |
| 975 | -1.06, 1.08 | 0.12, 0.88 | -1.03, 0.93 | 45.1 14.1 47.7 | 11654 |
| 990 | -0.24, 0.63 | 0.61, 0.48 | -0.05, 0.60 | 28.4 3.3 20.9 | 6362 |
| 1005 | 0.45, 0.42 | 1.11, 0.32 | 0.63, 0.42 | 5.1 0.6 2.6 | 2894 |
| 1020 | 0.95, 0.31 | 1.50, 0.23 | 1.13, 0.31 | 0.6 1.2 0.6 | 1696 |
| 1035 | 1.34, 0.24 | 1.79, 0.18 | 1.51, 0.24 | 0.8 2.2 1.3 | 1169 |
| 1050 | 1.66, 0.20 | 2.03, 0.15 | 1.81, 0.19 | 1.7 3.1 2.3 | 874 |
| 1065 | 1.91, 0.16 | 2.23, 0.12 | 2.06, 0.15 | 2.7 3.9 3.2 | 687 |
| 1080 | 2.13, 0.14 | 2.40, 0.11 | 2.26, 0.13 | 3.5 4.6 4.1 | 559 |
| 1095 | 2.32, 0.12 | 2.54, 0.09 | 2.43, 0.11 | 4.3 5.2 4.8 | 466 |
| 1110 | 2.48, 0.10 | 2.66, 0.08 | 2.57, 0.09 | 5.0 5.8 5.4 | 396 |
| 1125 | 2.62, 0.09 | 2.77, 0.07 | 2.69, 0.08 | 5.6 6.2 5.9 | 342 |
| 1140 | 2.74, 0.08 | 2.87, 0.06 | 2.80, 0.07 | 6.1 6.6 6.4 | 299 |
| 1155 | 2.85, 0.07 | 2.95, 0.05 | 2.90, 0.06 | 6.6 7.0 6.8 | 264 |
| 1170 | 2.95, 0.06 | 3.03, 0.05 | 2.98, 0.06 | 7.0 7.3 7.1 | 235 |

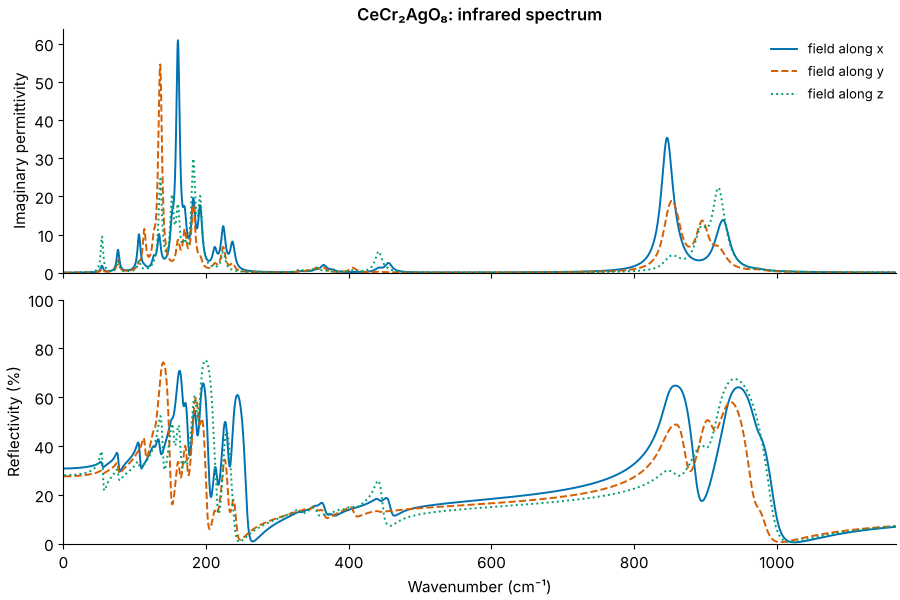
The imaginary permittivity (top) and the reflectivity at normal incidence (bottom) of polymorph S1 of CeCr2AgO8, for light polarised along each Cartesian axis. Each line has an assumed width of 3 cm⁻¹ plus 2% of its frequency.

Without damping, the widest bands of negative permittivity are 926–971 cm⁻¹ along x; 926–965 cm⁻¹ along y; 926–992 cm⁻¹ along z.

## Error bars

The whole strength is 8715 ± 3 km/mol per formula unit. Worked out again, it changes by 2.6 with the field's response from the other k-mesh.

The error bars are numerical, and rounded up. They leave out the functional's own error, which is usually the larger, and all effects of temperature.

## Limits

Widths are assumed. Overtones, combinations, free carriers and the shifts that a powder's grains cause are left out.
